# Growing a film: the amorphous limit and substrates: YbVPSe2NO13, polymorph F3

The nominal charges in YbVPSe2NO13 are Yb +3, V +5, P +5, Se +4, N +5 and O -2.

Five copies of S1, of 114 atoms each, were melted in the learned potential at 3200 K, which is superheated and no melting point, and held there for 8 ps. Each liquid was relaxed as it stood, and also cooled from 2400 to 640 K at 55 K/ps and then relaxed.

To melt it, the crystal was expanded and heated in steps. The slowest element's mean square displacement in each step, as the median of the five, and then in each held liquid over its second half:
```
1200 K  0.34 Å²
1600 K  0.79 Å²
2000 K  2.44 Å²
2500 K  3.63 Å²
3200 K  6.95 Å²
in the liquids: 10.4 22.2 19.4 11.3 6.4 Å²
```

Energies in meV/atom at 0 K. Strongest Bragg peak (S1 has 0.35; above 0.5 not counted as a glass, a test that a recrystallised sample would pass here). Share of the nominal anions bonded to another one.
```
melt  quench   E - E(S1)  V/V(S1)  Bragg peak  paired anions
   1  at once     +124.9     1.09        0.10           0.05
   2  at once     +175.2     1.20        0.10           0.13
   3  at once     +145.4     1.14        0.12           0.08
   4  at once     +120.1     1.16        0.15           0.05
   5  at once     +161.5     1.16        0.10           0.10
   1  cooled       +86.5     1.31        0.11           0.05
   2  cooled      +120.1     1.24        0.10           0.10
   3  cooled      +107.3     1.23        0.12           0.08
   4  cooled       +78.6     1.26        0.12           0.05
   5  cooled      +107.8     1.26        0.12           0.08
at once: 5 glasses, lowest +120.1, mean +145.4, standard deviation 23.5
cooled: 5 glasses, lowest +78.6, mean +100.1, standard deviation 17.0
```

The samples are small and were cooled in picoseconds, so a real amorphous film would lie lower, and the limit is an upper bound. The standard deviation is between melts, and leaves out the error of the potential. Only lattices were compared, with nothing calculated of the interface or of reactions at it. Matches in large cells often arise by chance. The glasses have more bonds between anions than the crystal, so they aren't quite the same compound in another arrangement.

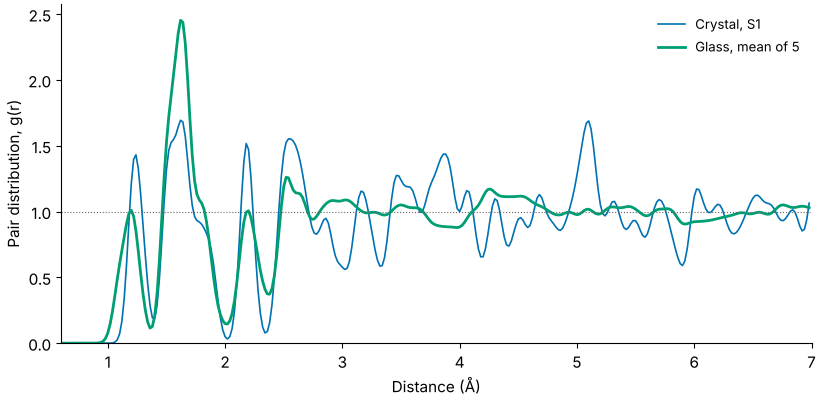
The pair distribution of all atoms in S1 and in the cooled glasses, broadened by 0.05 Å.

Each close polymorph's matches follow. Planes are indexed in the conventional cell on the first line, and a positive strain stretches the film.

```
F3: P1, a b c 4.958 10.255 10.874, angles 107.6 97.4 97.2, from DFT, at this ordering's positions with shared sites taken as one
substrate  face        film plane  cells, film:substrate  area (Å²)  film's strains (%)
Cu         (1 1 1)     (0 1 0)                      1:10       54.9  +2.17 +0.51
Au         (1 1 1)     (0 1 1)                      1:12       87.5  +2.24 +1.21
CaF2       (1 1 1)     (0 0 1)                       2:8      101.5  +2.22 -1.59
Pt         (1 1 1)     (0 1 0)                      2:16      106.9  +2.57 -2.50
Si         (1 1 1)     (0 0 1)                       2:8      102.3  +2.63 -1.19
GaP        (1 1 1)     (0 0 1)                       2:8      102.5  +2.72 -1.11
substrates that match: 6 of 29
```

```
F1: P1, a b c 5.088 6.992 7.732, angles 90.0 107.0 100.9, from DFT, at this ordering's positions with shared sites taken as one
substrate  face        film plane  cells, film:substrate  area (Å²)  film's strains (%)
MgO        (1 1 1)     (0 1 0)                       1:5       37.9  +2.41 -1.51
Al2O3      (1 1 -2 0)  (0 1 1)                       2:3      106.6  +1.06 -0.18
Cu         (1 1 1)     (1 0 -1)                     2:20      109.8  +1.89 -1.92
InP        (1 1 0)     (0 1 -1)                      2:4       98.0  +0.62 -2.16
CaF2       (1 1 1)     (0 1 -1)                      2:8      101.5  +2.46 -0.51
Si         (1 1 1)     (0 1 -1)                      2:8      102.3  +2.87 -0.11
substrates that match: 8 of 29, the first 6 shown
```

```
F2: P1, a b c 4.694 6.898 8.222, angles 94.6 104.4 102.8, from DFT, at this ordering's positions with shared sites taken as one
substrate  face        film plane  cells, film:substrate  area (Å²)  film's strains (%)
CdTe       (1 1 1)     (0 1 0)                       2:4       73.7  +1.43 -2.80
InP        (0 0 1)     (0 1 1)                       2:6      104.0  +1.68 -2.20
MgO        (0 0 1)     (0 1 1)                      2:12      105.2  +2.27 -1.63
ZnO        (0 0 0 1)   (1 0 -1)                     2:13      117.5  +2.61 +1.02
substrates that match: 4 of 29
```

```
S15: P1, a b c 5.117 7.008 7.077, angles 83.7 76.5 69.0, from DFT
substrate  face        film plane  cells, film:substrate  area (Å²)  film's strains (%)
Al2O3      (0 1 -1 2)  (1 1 0)                       1:2       48.6  -0.36 -1.90
Cu         (1 1 1)     (0 0 1)                      2:12       65.9  +0.07 -1.66
MgO        (1 1 0)     (0 1 -1)                      2:8       99.2  +0.83 -0.24
SiC        (0 0 0 1)   (1 0 0)                      2:12       98.2  +1.56 -1.94
LaAlO3     (0 0 0 1)   (1 0 0)                       2:4       99.2  +2.07 -1.44
LiF        (0 0 1)     (0 1 1)                      2:12       94.9  +1.28 -2.16
substrates that match: 8 of 29, the first 6 shown
```

```
S8: P1, a b c 4.950 10.303 10.815, angles 105.9 90.6 99.5, from DFT
substrate  face        film plane  cells, film:substrate  area (Å²)  film's strains (%)
Pt         (1 1 1)     (0 1 0)                       1:8       53.5  +2.79 -2.83
MgO        (1 1 0)     (0 0 1)                       2:8       99.2  -0.24 -1.18
Cu         (1 1 1)     (0 1 0)                      2:20      109.8  +1.97 +0.59
CaF2       (1 1 1)     (0 0 1)                       2:8      101.5  +2.82 -1.86
substrates that match: 4 of 29
```

```
S19: P1, a b c 5.374 6.865 7.967, angles 69.3 84.7 86.3, from DFT
substrate  face        film plane  cells, film:substrate  area (Å²)  film's strains (%)
CaF2       (0 0 1)     (1 0 0)                       2:7      102.5  +1.40 -1.16
Si         (0 0 1)     (1 0 0)                       2:7      103.4  +1.81 -0.76
GaP        (0 0 1)     (1 0 0)                       2:7      103.5  +1.90 -0.68
MgO        (1 1 1)     (1 0 0)                      2:13       98.7  -0.79 -2.79
substrates that match: 4 of 29
```

```
S16: P1, a b c 4.977 10.393 10.698, angles 103.4 97.6 99.8, from DFT
substrate  face        film plane  cells, film:substrate  area (Å²)  film's strains (%)
Au         (1 1 1)     (0 1 -2)                     1:14      102.1  +0.97 -0.75
MgO        (1 1 0)     (0 0 1)                       2:8       99.2  -1.19 -1.57
CaF2       (1 1 1)     (0 0 1)                       2:8      101.5  +2.41 -2.78
Si         (1 1 1)     (0 0 1)                       2:8      102.3  +2.82 -2.39
Al2O3      (1 1 -2 0)  (0 1 0)                       2:3      106.6  +2.83 -1.75
GaP        (1 1 1)     (0 0 1)                       2:8      102.5  +2.90 -2.31
substrates that match: 6 of 29
```

```
S18: P1, a b c 5.371 6.913 8.053, angles 69.8 78.8 88.3, from DFT
substrate  face        film plane  cells, film:substrate  area (Å²)  film's strains (%)
Au         (1 1 1)     (1 1 1)                       1:9       65.6  +1.58 -0.73
BaF2       (1 1 1)     (1 1 1)                       1:4       65.8  +1.77 -0.55
Cu         (1 1 1)     (1 1 1)                      1:12       65.9  +1.79 -0.53
ZnO        (0 0 0 1)   (1 1 1)                       1:7       63.3  -0.24 -2.51
SiC        (0 0 0 1)   (0 1 1)                      2:11       90.0  -0.56 -0.89
Ge         (1 1 1)     (0 1 0)                       2:6       83.1  -0.56 -1.56
substrates that match: 16 of 29, the first 6 shown
```

```
S10: P1, a b c 4.827 10.300 10.997, angles 103.8 95.5 94.2, from DFT
substrate  face        film plane  cells, film:substrate  area (Å²)  film's strains (%)
Pt         (1 1 1)     (0 1 1)                      1:12       80.2  +0.44 -1.30
Al2O3      (0 0 0 1)   (0 1 1)                       1:4       78.1  -0.85 -2.57
substrates that match: 2 of 29
```

```
S11: P1, a b c 4.871 10.207 11.120, angles 73.7 86.7 81.7, from DFT
substrate  face        film plane  cells, film:substrate  area (Å²)  film's strains (%)
MgO        (1 1 0)     (0 0 1)                       2:8       99.2  +1.95 -1.17
Pt         (1 1 1)     (0 2 1)                      1:16      106.9  +2.45 -1.27
Al2O3      (0 0 0 1)   (0 1 2)                       1:5       97.7  +1.92 -2.51
substrates that match: 3 of 29
```

Those substrates' conventional cells, in Å, as relaxed in r²SCAN+rVV10:
```
Cu       Fm-3m     3.561 3.561 3.561
Au       Fm-3m     4.103 4.103 4.103
CaF2     Fm-3m     5.413 5.413 5.413
Pt       Fm-3m     3.929 3.929 3.929
Si       Fd-3m     5.434 5.434 5.434
GaP      F-43m     5.439 5.439 5.439
MgO      Fm-3m     4.187 4.187 4.187
Al2O3    R-3c      4.750 4.750 12.962
InP      F-43m     5.887 5.887 5.887
CdTe     F-43m     6.523 6.523 6.523
ZnO      P6_3mc    3.231 3.231 5.201
SiC      P6_3mc    3.074 3.074 10.063
LaAlO3   R-3c      5.351 5.351 13.075
LiF      Fm-3m     3.977 3.977 3.977
BaF2     Fm-3m     6.166 6.166 6.166
Ge       Fd-3m     5.654 5.654 5.654
```
